# The vibrations of Mg5Zn8Sn5O4F28

The nominal charges in Mg5Zn8Sn5O4F28 are Mg +2, Zn +2, Sn +2, O -2 and F -1. These are the harmonic vibrations of its low states, in a learned interatomic potential.

## S1, at 0.0 meV/atom

Harmonic phonons, in a supercell of 100 atoms: the mean frequency is 8.07 THz and the highest 18.44 THz.
This small supercell only interpolates most wave vectors, so imaginary modes in it are weak evidence of instability. They came out at q = (0, 0.5, 0.5), 1.19i THz (its cell is too large to follow); q = (0, 0.5, 0), 1.01i THz (its cell is too large to follow); q = (0, 0, 0.5), 0.59i THz (its cell is too large to follow).
On the mesh, 0.3% of the modes came out below 0.3i THz. Imaginary modes count as real in what follows.
The zero-point energy is 50.1 meV/atom. The vibrational free energy is 11.7 meV/atom at 300 K and -238.6 at 900 K, with entropies of 3.06 and 6.14 k per atom.

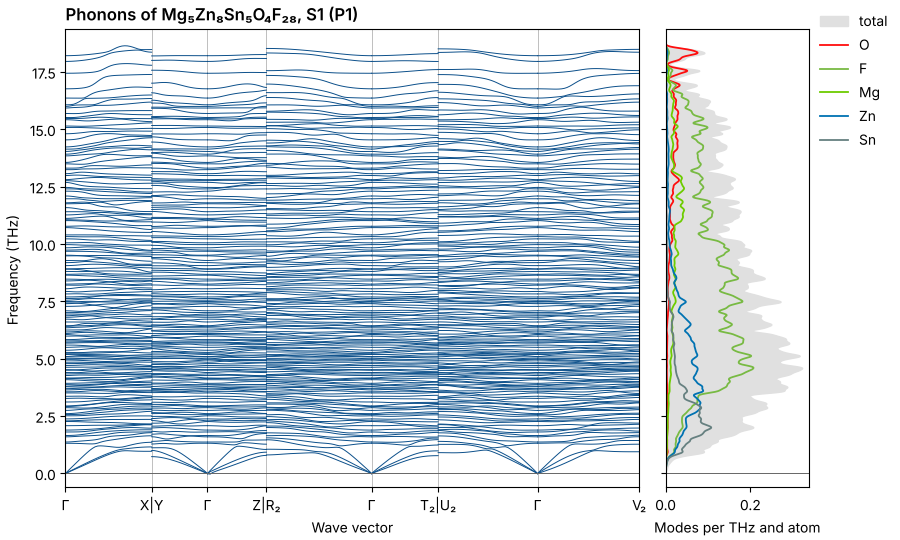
The phonon dispersion of S1, the lowest state, and its density of states by element, from finite displacements in a supercell of 800 atoms in the learned potential, with no splitting of longitudinal and transverse optical modes at Γ. No branch is imaginary by more than 0.1i THz. The search's smaller supercell had given 1.19i THz at q = (0, 0.5, 0.5), which this one doesn't bear out. The top tenth of the frequency range, which ends near 18.6 THz, is 64% O and 20% F by kinetic energy, and the lowest 15% of the modes are 41% Sn, 29% Zn and 24% F.

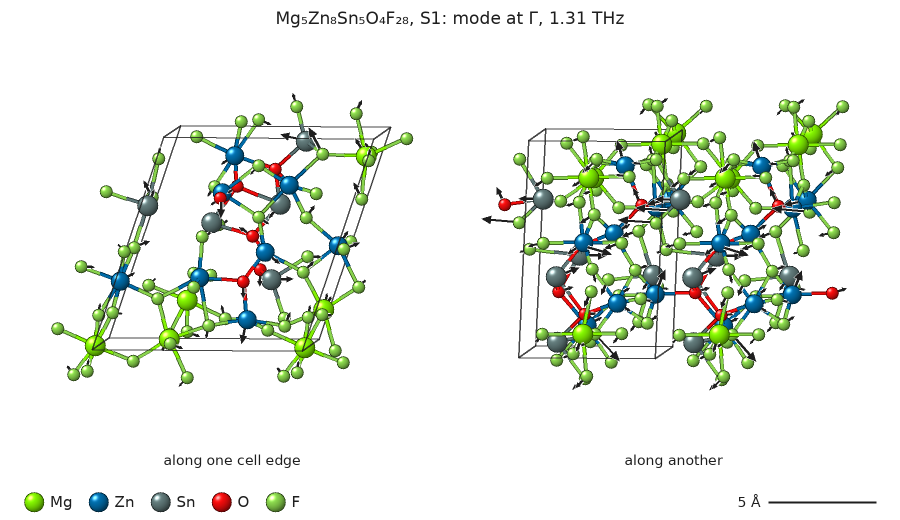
The lowest optical mode at Γ, in S1: 1.31 THz (44 cm⁻¹). By kinetic energy it is 45% Sn, 26% Zn and 22% F. The arrows give the atoms' displacements, much enlarged and seen along two edges of the cell. Those under 15% of the largest are left out.

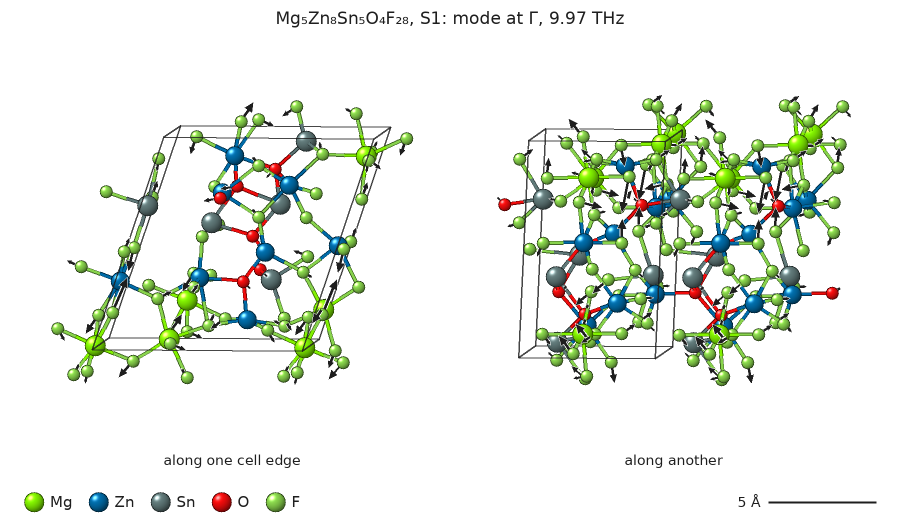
The mode at Γ in which F carries most of the motion, in S1: 9.97 THz (333 cm⁻¹). By kinetic energy it is 88% F. The arrows give the atoms' displacements, much enlarged and seen along two edges of the cell. Those under 15% of the largest are left out.

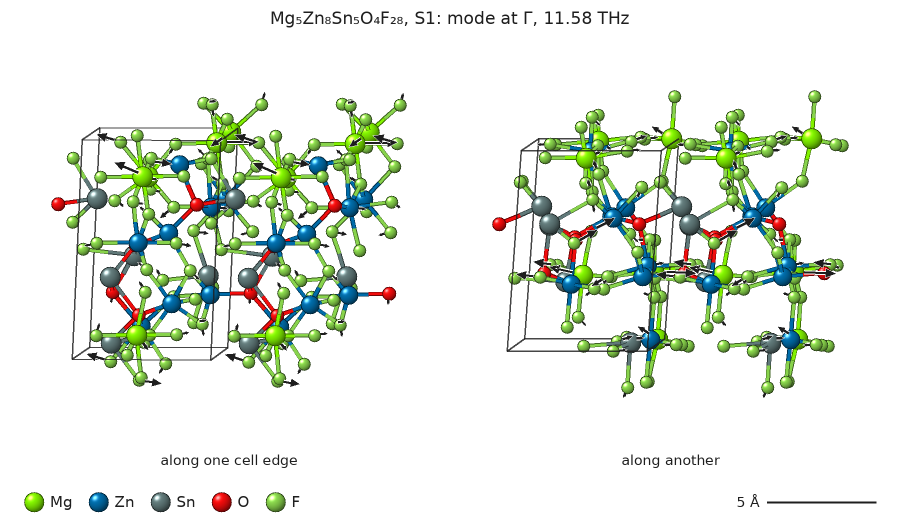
The mode at Γ in which Mg carries most of the motion, in S1: 11.58 THz (386 cm⁻¹). By kinetic energy it is 53% Mg and 39% F. The arrows give the atoms' displacements, much enlarged and seen along two edges of the cell. Those under 15% of the largest are left out.

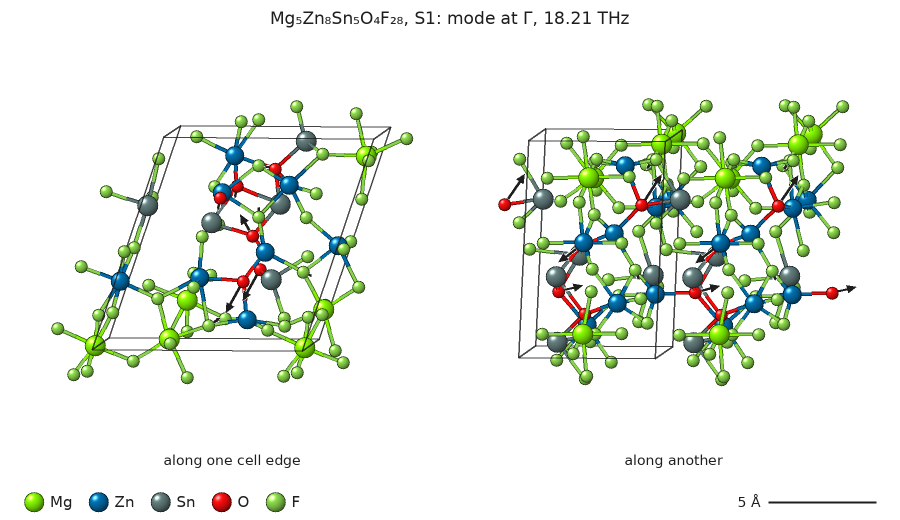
The highest mode at Γ, in S1: 18.21 THz (607 cm⁻¹). By kinetic energy it is 87% O. The arrows give the atoms' displacements, much enlarged and seen along two edges of the cell. Those under 15% of the largest are left out.

## S2, at 0.0 meV/atom

Harmonic phonons, in a supercell of 100 atoms: the mean frequency is 8.07 THz and the highest 18.46 THz.
This small supercell only interpolates most wave vectors, so imaginary modes in it are weak evidence of instability. They came out at q = (0, 0.5, 0.5), 1.12i THz (its cell is too large to follow); q = (0, 0.5, 0), 0.99i THz (its cell is too large to follow).
On the mesh, 0.2% of the modes came out below 0.3i THz. Imaginary modes count as real in what follows.
The zero-point energy is 50.1 meV/atom. The vibrational free energy is 11.7 meV/atom at 300 K and -238.5 at 900 K, with entropies of 3.06 and 6.13 k per atom.

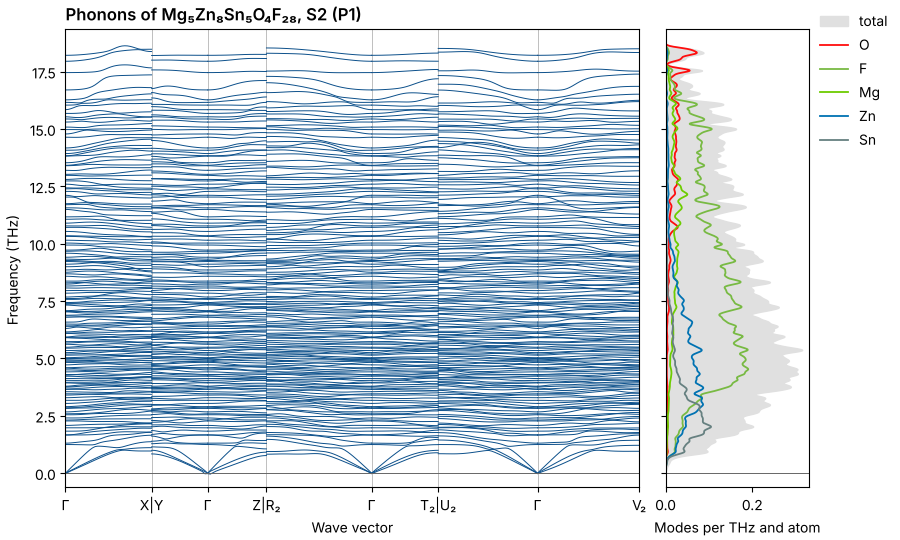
The phonon dispersion of S2, at 0.0 meV/atom, and its density of states by element, from finite displacements in a supercell of 800 atoms in the learned potential, with no splitting of longitudinal and transverse optical modes at Γ. No branch is imaginary by more than 0.1i THz. The search's smaller supercell had given 1.12i THz at q = (0, 0.5, 0.5), which this one doesn't bear out. The top tenth of the frequency range, which ends near 18.6 THz, is 65% O and 20% F by kinetic energy, and the lowest 15% of the modes are 41% Sn, 29% Zn and 24% F.

## S4, at +1.9 meV/atom

Harmonic phonons, in a supercell of 100 atoms: the mean frequency is 8.01 THz and the highest 17.87 THz.
This small supercell only interpolates most wave vectors, so imaginary modes in it are weak evidence of instability. They came out at q = (0, 0.5, 0), 0.78i THz (its cell is too large to follow); q = (0.5, 0.5, 0), 0.38i THz (its cell is too large to follow).
On the mesh, 0.1% of the modes came out below 0.3i THz. Imaginary modes count as real in what follows.
The zero-point energy is 49.7 meV/atom. The vibrational free energy is 12.4 meV/atom at 300 K and -235.9 at 900 K, with entropies of 3.01 and 6.10 k per atom.

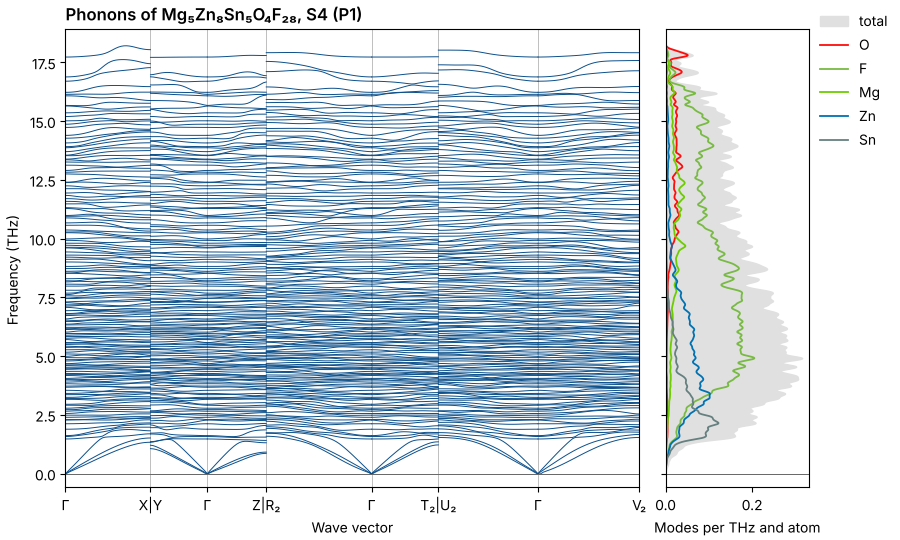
The phonon dispersion of S4, at +1.9 meV/atom, and its density of states by element, from finite displacements in a supercell of 800 atoms in the learned potential, with no splitting of longitudinal and transverse optical modes at Γ. No branch is imaginary by more than 0.1i THz. The search's smaller supercell had given 0.78i THz at q = (0, 0.5, 0), which this one doesn't bear out. The top tenth of the frequency range, which ends near 18.1 THz, is 47% O and 33% F by kinetic energy, and the lowest 15% of the modes are 42% Sn, 29% Zn and 24% F.
